# Bound pairs of defects: CaAlSClO, polymorph S2

The nominal charges in CaAlSClO are Ca +2, Al +3, S -2, Cl -1 and O -2.

Defects of opposite charge attract, and two antisites that undo each other can sit side by side. So the cheapest neutral exchanges or pairs of vacancies were put in one cell and relaxed, the first on its chosen site and the second on the nearest site of its kind. A vacancy near its own interstitial wasn't tried. Such a pair may heal, but where it doesn't it can be much cheaper than the two apart. Such a cell is neutral, but its dipole still meets its images. That is taken away as for two point charges, of the size that the two have when apart, in the static permittivity, and half of it joins the error bar, taken at their nominal charges if those are larger.

The supercell of 120 atoms, the settings of VASP's r²SCAN+rVV10, the formation energy and the crystal's chemical potentials are those of the native point defects. There the perfect cell's energy was −1097.4443 eV, and HSE06's band edges gave E_v = 1.894 eV and a gap of 4.18 eV.

## The Cl-on-S antisite with the S-on-Cl antisite

The two sites are 3.62 Å apart in the perfect crystal. VASP printed this energy after each step of the relaxation, in eV, and then these last iterations.

```
   1 F= -.10958355E+04 E0= -.10958355E+04  d E =-.167998E-35
   1 F= -.10965959E+04 E0= -.10965959E+04  d E =-.109660E+04
   2 F= -.10967028E+04 E0= -.10967028E+04  d E =-.109670E+04
   3 F= -.10967539E+04 E0= -.10967539E+04  d E =-.109675E+04
   4 F= -.10967704E+04 E0= -.10967704E+04  d E =-.109677E+04
   5 F= -.10967812E+04 E0= -.10967812E+04  d E =-.109678E+04
   6 F= -.10967851E+04 E0= -.10967851E+04  d E =-.109679E+04
   7 F= -.10967871E+04 E0= -.10967871E+04  d E =-.109679E+04
   8 F= -.10967879E+04 E0= -.10967879E+04  d E =-.109679E+04
   9 F= -.10967882E+04 E0= -.10967882E+04  d E =-.109679E+04
  10 F= -.10967891E+04 E0= -.10967891E+04  d E =-.109679E+04
  11 F= -.10967893E+04 E0= -.10967893E+04  d E =-.109679E+04
   1 F= -.10967898E+04 E0= -.10967898E+04  d E =-.385114E-42

       N       E                     dE             d eps       ncg     rms          rms(c)
...
DAV:   3    -0.109679129663E+04    0.29450E-01   -0.97796E-02   880   0.695E-01    0.384E-01
DAV:   4    -0.109679040506E+04    0.89157E-03   -0.37119E-02   840   0.356E-01    0.331E-01
DAV:   5    -0.109679051447E+04   -0.10941E-03   -0.46593E-03   920   0.104E-01    0.274E-01
DAV:   6    -0.109679012647E+04    0.38800E-03   -0.85974E-04   640   0.605E-02    0.129E-01
DAV:   7    -0.109678982729E+04    0.29918E-03   -0.82135E-04   592   0.753E-02    0.888E-02
DAV:   8    -0.109678976562E+04    0.61673E-04   -0.66634E-04   528   0.578E-02
   1 F= -.10967898E+04 E0= -.10967898E+04  d E =-.385114E-42

  free  energy   TOTEN  =     -1096.78976562 eV
  energy  without entropy=    -1096.78976562  energy(sigma->0) =    -1096.78976562
```

With the other k-point the same atoms gave this.

```
   1 F= -.10967758E+04 E0= -.10967758E+04  d E =-.169701E-57
```

Among the native defects, the two relaxed states gave these values.

| State | E_defect − E_perfect (eV) | Far atoms' constant (V) | E_corr (eV) | E_f against the pure elements, at E_F = 0 (eV) |
|---|---|---|---|---|
| Cl-on-S antisite at +1 | −2.467 | 0.000 | 0.202 | −2.30 |
| S-on-Cl antisite at −1 | 3.187 | −0.001 | 0.201 | 3.42 |

The pair's cell lies −1096.7898 − (−1097.4443) = 0.654 eV from the perfect one, and its largest force ended at 0.026 eV/Å. The relaxation and the second sampling of k took 33 min of wall time on 16 CPU cores. Far apart the two are cheapest at charges +1 and −1, where they cost (−2.467) + (0.202) + (3.187) + (0.201) = 1.123 eV, counting each one's difference and its correction. Two such point charges attract by 0.554 eV among their images and by 0.540 eV alone, so +0.013 eV is added to the pair's cell. Their binding energy is 1.123 − (0.668) = 0.46 ± 0.04 eV, where a positive value means that they attract. The error bar covers the k-points, the corrections and the three relaxations, and leaves out strain between images and the functional. An exchange adds and removes nothing, so the pair costs 0.67 eV under any conditions.

## The O-on-S antisite with the S-on-O antisite

The two sites are 3.03 Å apart in the perfect crystal. VASP printed this energy after each step of the relaxation, in eV, and then these last iterations.

```
   1 F= -.10870645E+04 E0= -.10870645E+04  d E =-.114908E-23
   1 F= -.10937248E+04 E0= -.10937248E+04  d E =-.109372E+04
   2 F= -.10951654E+04 E0= -.10951654E+04  d E =-.109517E+04
   3 F= -.10957227E+04 E0= -.10957227E+04  d E =-.109572E+04
   4 F= -.10957889E+04 E0= -.10957889E+04  d E =-.109579E+04
   5 F= -.10960487E+04 E0= -.10960487E+04  d E =-.109605E+04
   6 F= -.10960603E+04 E0= -.10960603E+04  d E =-.109606E+04
   7 F= -.10961236E+04 E0= -.10961236E+04  d E =-.109612E+04
   8 F= -.10961210E+04 E0= -.10961210E+04  d E =-.109612E+04
   9 F= -.10961412E+04 E0= -.10961412E+04  d E =-.109614E+04
  10 F= -.10961428E+04 E0= -.10961428E+04  d E =-.109614E+04
  11 F= -.10961508E+04 E0= -.10961508E+04  d E =-.109615E+04
  12 F= -.10961531E+04 E0= -.10961531E+04  d E =-.109615E+04
  13 F= -.10961671E+04 E0= -.10961671E+04  d E =-.109617E+04
  14 F= -.10961713E+04 E0= -.10961713E+04  d E =-.109617E+04
  15 F= -.10961779E+04 E0= -.10961779E+04  d E =-.109618E+04
  16 F= -.10961749E+04 E0= -.10961749E+04  d E =-.109617E+04
  17 F= -.10961835E+04 E0= -.10961835E+04  d E =-.109618E+04
  18 F= -.10961849E+04 E0= -.10961849E+04  d E =-.109618E+04
  19 F= -.10961871E+04 E0= -.10961871E+04  d E =-.109619E+04
   1 F= -.10961870E+04 E0= -.10961870E+04  d E =-.150965E-16

       N       E                     dE             d eps       ncg     rms          rms(c)
...
DAV:   4    -0.109618884456E+04   -0.36266E-02   -0.30277E-01   888   0.955E-01    0.124E+00
DAV:   5    -0.109619078435E+04   -0.19398E-02   -0.24604E-02   936   0.243E-01    0.103E+00
DAV:   6    -0.109618919145E+04    0.15929E-02   -0.46444E-03   808   0.125E-01    0.702E-01
DAV:   7    -0.109618729333E+04    0.18981E-02   -0.86553E-03   816   0.185E-01    0.233E-01
DAV:   8    -0.109618702154E+04    0.27178E-03   -0.25430E-03   904   0.102E-01    0.243E-01
DAV:   9    -0.109618698663E+04    0.34918E-04   -0.70964E-04   568   0.465E-02
   1 F= -.10961870E+04 E0= -.10961870E+04  d E =-.150965E-16

  free  energy   TOTEN  =     -1096.18698663 eV
  energy  without entropy=    -1096.18698663  energy(sigma->0) =    -1096.18698663
```

With the other k-point the same atoms gave this.

```
   1 F= -.10961715E+04 E0= -.10961715E+04  d E =-.579711E-13
```

Among the native defects, the two relaxed states gave these values.

| State | E_defect − E_perfect (eV) | Far atoms' constant (V) | E_corr (eV) | E_f against the pure elements, at E_F = 0 (eV) |
|---|---|---|---|---|
| O-on-S antisite at 0 | −0.885 | 0.000 | 0.000 | −3.09 |
| S-on-O antisite at 0 | 2.066 | 0.000 | 0.000 | 4.27 |

The pair's cell lies −1096.1870 − (−1097.4443) = 1.257 eV from the perfect one, and its largest force ended at 0.044 eV/Å. The relaxation and the second sampling of k took 85 min of wall time on 16 CPU cores. Far apart the two are cheapest at charges 0 and 0, where they cost (−0.885) + (0.000) + (2.066) + (0.000) = 1.181 eV, counting each one's difference and its correction. Their binding energy is 1.181 − (1.257) = −0.08 ± 0.01 eV, where a positive value means that they attract. The error bar covers the k-points, the corrections and the three relaxations, and leaves out strain between images and the functional. An exchange adds and removes nothing, so the pair costs 1.26 eV under any conditions.

## The Al-on-Ca antisite with the Ca-on-Al antisite

The two sites are 3.70 Å apart in the perfect crystal. VASP printed this energy after each step of the relaxation, in eV, and then these last iterations.

```
   1 F= -.10865313E+04 E0= -.10865313E+04  d E =-.599682E-24
   1 F= -.10898411E+04 E0= -.10898411E+04  d E =-.108984E+04
   2 F= -.10918585E+04 E0= -.10918585E+04  d E =-.109186E+04
   3 F= -.10934674E+04 E0= -.10934674E+04  d E =-.109347E+04
   4 F= -.10945120E+04 E0= -.10945120E+04  d E =-.109451E+04
   5 F= -.10950205E+04 E0= -.10950205E+04  d E =-.109502E+04
   6 F= -.10950816E+04 E0= -.10950816E+04  d E =-.109508E+04
   7 F= -.10952071E+04 E0= -.10952071E+04  d E =-.109521E+04
   8 F= -.10951963E+04 E0= -.10951963E+04  d E =-.109520E+04
   9 F= -.10952452E+04 E0= -.10952452E+04  d E =-.109525E+04
  10 F= -.10952740E+04 E0= -.10952740E+04  d E =-.109527E+04
  11 F= -.10953019E+04 E0= -.10953019E+04  d E =-.109530E+04
  12 F= -.10953091E+04 E0= -.10953091E+04  d E =-.109531E+04
  13 F= -.10953255E+04 E0= -.10953255E+04  d E =-.109533E+04
  14 F= -.10953510E+04 E0= -.10953510E+04  d E =-.109535E+04
  15 F= -.10953627E+04 E0= -.10953627E+04  d E =-.109536E+04
  16 F= -.10953851E+04 E0= -.10953851E+04  d E =-.109539E+04
  17 F= -.10953845E+04 E0= -.10953845E+04  d E =-.109538E+04
  18 F= -.10954080E+04 E0= -.10954080E+04  d E =-.109541E+04
  19 F= -.10954108E+04 E0= -.10954108E+04  d E =-.109541E+04
  20 F= -.10954146E+04 E0= -.10954146E+04  d E =-.109541E+04
  21 F= -.10954162E+04 E0= -.10954162E+04  d E =-.109542E+04
   1 F= -.10954176E+04 E0= -.10954176E+04  d E =-.113309E-23

       N       E                     dE             d eps       ncg     rms          rms(c)
...
DAV:   3    -0.109542169620E+04    0.62106E-01   -0.21657E-01   888   0.101E+00    0.571E-01
DAV:   4    -0.109541934619E+04    0.23500E-02   -0.85855E-02   848   0.566E-01    0.459E-01
DAV:   5    -0.109541938654E+04   -0.40343E-04   -0.11122E-02   928   0.161E-01    0.380E-01
DAV:   6    -0.109541845394E+04    0.93260E-03   -0.23554E-03   752   0.865E-02    0.178E-01
DAV:   7    -0.109541772253E+04    0.73141E-03   -0.14535E-03   696   0.999E-02    0.108E-01
DAV:   8    -0.109541757700E+04    0.14552E-03   -0.16414E-03   752   0.900E-02
   1 F= -.10954176E+04 E0= -.10954176E+04  d E =-.113309E-23

  free  energy   TOTEN  =     -1095.41757700 eV
  energy  without entropy=    -1095.41757700  energy(sigma->0) =    -1095.41757700
```

With the other k-point the same atoms gave this.

```
   1 F= -.10954007E+04 E0= -.10954007E+04  d E =-.818237E-32
```

Among the native defects, the two relaxed states gave these values.

| State | E_defect − E_perfect (eV) | Far atoms' constant (V) | E_corr (eV) | E_f against the pure elements, at E_F = 0 (eV) |
|---|---|---|---|---|
| Al-on-Ca antisite at +1 | −1.135 | 0.013 | 0.189 | 0.87 |
| Ca-on-Al antisite at −1 | 2.524 | −0.009 | 0.193 | 0.90 |

The pair's cell lies −1095.4176 − (−1097.4443) = 2.027 eV from the perfect one, and its largest force ended at 0.072 eV/Å. The relaxation and the second sampling of k took 85 min of wall time on 16 CPU cores. Far apart the two are cheapest at charges +1 and −1, where they cost (−1.135) + (0.189) + (2.524) + (0.193) = 1.770 eV, counting each one's difference and its correction. Two such point charges attract by 0.550 eV among their images and by 0.539 eV alone, so +0.011 eV is added to the pair's cell. Their binding energy is 1.770 − (2.038) = −0.27 ± 0.06 eV, where a positive value means that they attract. The error bar covers the k-points, the corrections and the three relaxations, and leaves out strain between images and the functional. An exchange adds and removes nothing, so the pair costs 2.04 eV under any conditions.

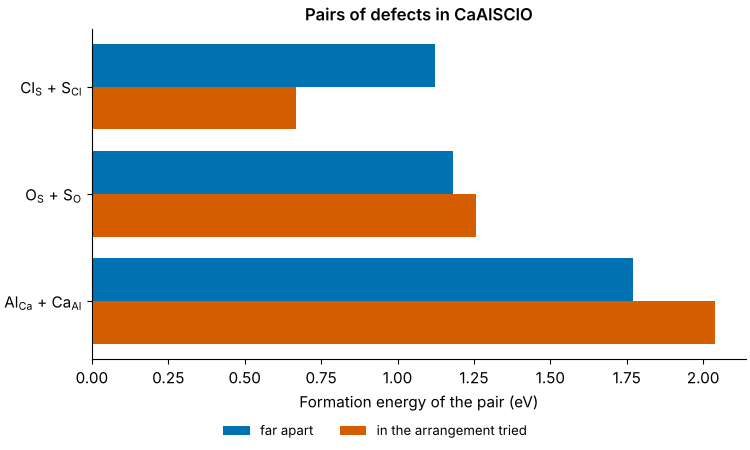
Each neutral pair's formation energy with its two defects far apart, and with the second on the nearest site of its kind to the first one's chosen site, which needn't be the closest pair in the crystal. The difference is their binding energy. A subscript is the site.

One arrangement of each pair was tried: the first defect on its chosen site, and the second on the nearest to that, which needn't be its own best. Another may bind more strongly.
